# Adsorption of small molecules: Mn3Sn2SO9, polymorph S1

The nominal charges in Mn3Sn2SO9 are Mn +4, Sn +4, S -2 and O -2.

## Set-up

The slabs are cut from polymorph S1, as DFT relaxed it. Its indices are those of the surface energies.

The adsorption energy is E = E_both − E_slab − E_molecule, which is negative where the molecule binds. It bears on how the crystal takes to air, and on its use as a sensor or a catalyst.

The face is (100), on its best cut. It is in a slab of 120 atoms whose surface cell is 10.69 by 8.70 Å at 90.0°, with one molecule in it. The sites are searched in PET-MAD, an open machine-learned potential trained on r²SCAN, with the D3 dispersion correction added. D3 alone treats Mn as Cu. In each try the molecule is turned at random, lowered at a random place until it touches, and relaxed together with 6 of the slab's atoms. Those over 4 Å under the top are held. So are the magnetic atoms and their nearest neighbours, out to 1.15 times each one's shortest distance, where PET-OMat had relaxed them, since PET-MAD has no spin. Any binding to them is therefore unsure, in either direction. Water is also started split, as OH and H. A molecule counts as split if its own bonds have changed. After each try the molecule is taken away and the face relaxed again. If that lies over 0.05 eV under the clean face, the molecule has also set off a change of the face, and E_slab is the changed face's energy. A try doesn't count if it gains over 6 eV, if it only swaps an H with the slab, or if the molecule or a piece of it ends over 4.5 Å from the slab.

## The search

PET-MAD returned −865.6824 eV for the clean slab, and the following for the molecules alone.

| Molecule | Energy (eV) | Bonds (Å) |
| --- | --- | --- |
| H₂O | −15.3019 | O–H 0.96, O–H 0.96 |
| CO₂ | −24.7570 | C–O 1.16, C–O 1.16 |
| CO | −16.0395 | O–C 1.13 |
| NH₃ | −20.7768 | N–H 1.01, N–H 1.01, N–H 1.01 |

### H₂O

The contacts are the shortest distance from each of the molecule's elements to the slab, and name the molecule's atom first. The height is its mean above the face's outermost atom.

| Started | Ended | Energy (eV) | E_slab (eV) | Adsorption energy (eV) | Its bonds (Å) | Closest contacts (Å) | Height (Å) | Face's largest move (Å) | Counts |
| --- | --- | --- | --- | --- | --- | --- | --- | --- | --- |
| split | split | −882.6189 | −865.6824 | −1.635 | O–H 0.97 | H–Mn 1.52, O–Mn 1.71 | 1.07 | 0.02 | yes |
| split | split | −882.6188 | −865.6824 | −1.635 | O–H 0.97 | H–Mn 1.52, O–Mn 1.71 | 1.07 | 0.02 | yes |
| whole | whole | −882.5208 | −865.6824 | −1.536 | O–H 0.97, O–H 0.99 | H–O 1.76, O–Mn 2.00 | 1.10 | 0.03 | yes |
| whole | whole | −882.5208 | −865.6824 | −1.536 | O–H 0.97, O–H 0.99 | H–O 1.77, O–Mn 2.00 | 1.10 | 0.03 | yes |
| whole | whole | −882.5194 | −865.6824 | −1.535 | O–H 0.96, O–H 0.99 | H–O 1.74, O–Mn 2.00 | 1.12 | 0.03 | yes |
| whole | whole | −882.3971 | −865.6824 | −1.413 | O–H 0.96, O–H 0.98 | O–Mn 1.99, H–S 2.44 | 1.51 | 0.03 | yes |
| split | whole | −882.3971 | −865.6824 | −1.413 | O–H 0.96, O–H 0.98 | O–Mn 1.99, H–S 2.44 | 1.52 | 0.03 | yes |
| whole | whole | −882.3970 | −865.6824 | −1.413 | O–H 0.96, O–H 0.98 | O–Mn 1.99, H–S 2.44 | 1.51 | 0.03 | yes |
| whole | whole | −882.3968 | −865.6824 | −1.412 | O–H 0.96, O–H 0.98 | O–Mn 1.99, H–S 2.43 | 1.53 | 0.03 | yes |
| whole | whole | −882.3935 | −865.6824 | −1.409 | O–H 0.96, O–H 0.97 | O–Mn 1.99, H–O 2.46 | 1.48 | 0.02 | yes |
| split | split | −882.3737 | −865.6824 | −1.389 | O–H 0.97 | H–O 0.96, O–Mn 1.74 | 0.90 | 1.46 | yes |
| whole | whole | −882.3669 | −865.6824 | −1.383 | O–H 0.97, O–H 0.97 | O–Mn 2.01, H–O 2.25 | 1.02 | 0.02 | yes |
| whole | whole | −882.3658 | −865.6824 | −1.382 | O–H 0.97, O–H 0.97 | O–Mn 2.01, H–O 2.23 | 1.04 | 0.02 | yes |
| whole | whole | −882.3453 | −865.6824 | −1.361 | O–H 0.97, O–H 0.98 | O–Mn 2.01, H–S 2.39 | 1.20 | 0.02 | yes |
| whole | whole | −882.3183 | −865.6824 | −1.334 | O–H 0.97, O–H 0.97 | O–Mn 2.02, H–O 2.16 | 0.81 | 0.03 | yes |
| whole | whole | −882.3169 | −865.6824 | −1.333 | O–H 0.97, O–H 0.97 | O–Mn 2.02, H–O 2.23 | 0.83 | 0.03 | yes |
| whole | whole | −882.2071 | −865.6824 | −1.223 | O–H 0.96, O–H 0.99 | H–O 1.87, O–Mn 2.05 | 1.36 | 0.01 | yes |
| whole | whole | −882.1321 | −865.6824 | −1.148 | O–H 0.96, O–H 0.98 | H–O 1.96, O–Mn 1.99 | 1.56 | 0.01 | yes |
| split | split | −882.1274 | −865.6824 | −1.143 | O–H 0.96 | H–O 0.99, O–Mn 1.79 | 1.04 | 0.08 | yes |
| split | split | −882.1266 | −865.6824 | −1.142 | O–H 0.96 | H–O 0.99, O–Mn 1.79 | 1.04 | 0.08 | yes |
| split | split | −881.9264 | −865.6824 | −0.942 | O–H 0.97 | H–O 0.98, O–Mn 1.76 | 0.94 | 0.09 | yes |
| split | split | −881.9065 | −865.6824 | −0.922 | O–H 0.96 | H–O 0.99, O–Mn 1.79 | 0.98 | 0.11 | yes |
| split | split | −881.8248 | −865.6824 | −0.840 | O–H 0.97 | H–O 0.98, O–Mn 1.75 | 1.10 | 0.13 | yes |
| split | split | −881.7402 | −865.6824 | −0.756 | O–H 0.97 | H–Mn 1.46, O–Mn 1.73 | 0.82 | 0.01 | yes |
| split | split | −881.6428 | −865.6824 | −0.659 | O–H 0.97 | H–O 0.98, O–Mn 1.75 | 1.15 | 0.14 | yes |
| split | split | −880.9963 | −865.6824 | −0.012 | O–H 0.97 | H–S 1.40, O–Mn 1.73 | 1.22 | 0.62 | yes |
| split | split | −878.6960 | −865.6824 | 2.288 | O–H 0.97 | H–Mn 1.48, O–S 1.58 | 0.54 | 0.25 | yes |
| split | split | −877.9242 | −865.6824 | 3.060 | O–H 0.97 | O–O 1.47, H–Mn 1.54 | 0.63 | 1.44 | yes |

### CO₂

| Started | Ended | Energy (eV) | E_slab (eV) | Adsorption energy (eV) | Its bonds (Å) | Closest contacts (Å) | Height (Å) | Face's largest move (Å) | Counts |
| --- | --- | --- | --- | --- | --- | --- | --- | --- | --- |
| whole | whole | −891.7942 | −865.6824 | −1.355 | C–O 1.17, C–O 1.18 | O–Mn 1.99, C–O 2.81 | 1.32 | 0.01 | yes |
| whole | whole | −891.7942 | −865.6824 | −1.355 | C–O 1.17, C–O 1.18 | O–Mn 1.99, C–O 2.81 | 1.31 | 0.01 | yes |
| whole | whole | −891.4343 | −865.6824 | −0.995 | C–O 1.15, C–O 1.18 | O–Mn 2.04, C–Mn 2.97 | 1.72 | 0.01 | yes |
| whole | whole | −891.4343 | −865.6824 | −0.995 | C–O 1.15, C–O 1.18 | O–Mn 2.04, C–Mn 2.97 | 1.71 | 0.01 | yes |
| whole | whole | −891.4216 | −865.6824 | −0.982 | C–O 1.15, C–O 1.17 | O–Mn 2.01, C–O 2.66 | 1.50 | 0.01 | yes |
| whole | whole | −891.4142 | −865.6824 | −0.975 | C–O 1.15, C–O 1.17 | O–Mn 2.04, C–Mn 3.07 | 1.98 | 0.01 | yes |
| whole | whole | −891.3954 | −865.6824 | −0.956 | C–O 1.15, C–O 1.17 | O–Mn 2.01, C–Mn 3.17 | 2.25 | 0.01 | yes |
| whole | whole | −891.3850 | −865.6824 | −0.946 | C–O 1.15, C–O 1.17 | O–Mn 2.03, C–Mn 2.94 | 1.49 | 0.01 | yes |
| whole | whole | −891.3838 | −865.6824 | −0.944 | C–O 1.15, C–O 1.17 | O–Mn 2.02, C–Mn 2.95 | 1.49 | 0.01 | yes |
| whole | whole | −891.3695 | −865.6824 | −0.930 | C–O 1.15, C–O 1.17 | O–Mn 2.04, C–Mn 2.99 | 1.90 | 0.02 | yes |
| whole | whole | −891.3539 | −865.6824 | −0.915 | C–O 1.15, C–O 1.17 | O–Mn 2.06, C–O 2.91 | 1.73 | 0.01 | yes |
| whole | whole | −891.1228 | −865.6824 | −0.683 | C–O 1.16, C–O 1.18 | O–Mn 2.00, C–Mn 3.07 | 2.47 | 0.01 | yes, though still falling |
| whole | whole | −890.9911 | −865.6824 | −0.552 | C–O 1.16, C–O 1.18 | O–Mn 2.15, C–Mn 2.68 | 2.44 | 0.00 | yes |
| whole | whole | −890.7969 | −865.6824 | −0.358 | C–O 1.16, C–O 1.16 | C–S 3.24, O–S 3.42 | 2.88 | 0.01 | yes |

### CO

| Started | Ended | Energy (eV) | E_slab (eV) | Adsorption energy (eV) | Its bonds (Å) | Closest contacts (Å) | Height (Å) | Face's largest move (Å) | Counts |
| --- | --- | --- | --- | --- | --- | --- | --- | --- | --- |
| whole | whole | −884.5108 | −865.6824 | −2.789 | O–C 1.16 | C–Mn 1.74, O–Mn 2.90 | 1.64 | 0.02 | yes |
| whole | whole | −884.5108 | −865.6824 | −2.789 | O–C 1.16 | C–Mn 1.74, O–Mn 2.90 | 1.65 | 0.02 | yes |
| whole | whole | −884.5108 | −865.6824 | −2.789 | O–C 1.16 | C–Mn 1.74, O–Mn 2.90 | 1.65 | 0.02 | yes |
| whole | whole | −884.5108 | −865.6824 | −2.789 | O–C 1.16 | C–Mn 1.74, O–Mn 2.90 | 1.65 | 0.02 | yes |
| whole | whole | −884.3352 | −865.6824 | −2.613 | O–C 1.16 | C–Mn 1.77, O–Mn 2.92 | 1.76 | 0.03 | yes |
| whole | whole | −884.3338 | −865.6824 | −2.612 | O–C 1.16 | C–Mn 1.77, O–Mn 2.92 | 1.80 | 0.03 | yes |
| whole | whole | −884.3214 | −865.6824 | −2.600 | O–C 1.16 | C–Mn 1.75, O–Mn 2.91 | 1.64 | 0.01 | yes |
| whole | whole | −883.0920 | −865.6824 | −1.370 | O–C 1.20 | C–Mn 1.94, O–Mn 1.98 | 1.52 | 0.02 | yes |
| whole | whole | −882.9448 | −865.6824 | −1.223 | O–C 1.19 | C–Mn 1.95, O–Mn 1.98 | 1.65 | 0.02 | yes |
| whole | whole | −882.8204 | −865.6824 | −1.099 | O–C 1.21 | O–Mn 1.89, C–Mn 1.98 | 1.73 | 0.01 | yes |
| whole | whole | −882.5436 | −865.6824 | −0.822 | O–C 1.15 | O–Mn 1.92, C–Mn 3.07 | 1.72 | 0.01 | yes |
| whole | whole | −882.5256 | −865.6824 | −0.804 | O–C 1.15 | O–Mn 1.91, C–O 2.98 | 1.65 | 0.00 | yes |
| whole | whole | −881.9264 | −865.6824 | −0.205 | O–C 1.13 | O–S 5.23, C–S 5.69 | 4.47 | 0.00 | no: it left the face |
| whole | whole | −881.8794 | −865.6824 | −0.158 | O–C 1.13 | O–O 3.40, C–S 3.48 | 2.25 | 0.01 | yes |

### NH₃

| Started | Ended | Energy (eV) | E_slab (eV) | Adsorption energy (eV) | Its bonds (Å) | Closest contacts (Å) | Height (Å) | Face's largest move (Å) | Counts |
| --- | --- | --- | --- | --- | --- | --- | --- | --- | --- |
| whole | whole | −888.3502 | −865.6824 | −1.891 | N–H 1.02, N–H 1.02, N–H 1.02 | N–Mn 2.00, H–O 2.16 | 1.47 | 0.02 | yes |
| whole | whole | −888.3501 | −865.6824 | −1.891 | N–H 1.02, N–H 1.02, N–H 1.02 | N–Mn 2.00, H–O 2.15 | 1.47 | 0.02 | yes |
| whole | whole | −888.3501 | −865.6824 | −1.891 | N–H 1.02, N–H 1.02, N–H 1.02 | N–Mn 2.00, H–O 2.15 | 1.47 | 0.02 | yes |
| whole | whole | −888.3466 | −865.6824 | −1.887 | N–H 1.02, N–H 1.02, N–H 1.02 | N–Mn 2.00, H–O 2.09 | 1.47 | 0.02 | yes |
| whole | whole | −888.2851 | −865.6824 | −1.826 | N–H 1.02, N–H 1.02, N–H 1.02 | N–Mn 2.01, H–Mn 2.49 | 1.60 | 0.02 | yes |
| whole | whole | −888.2821 | −865.6824 | −1.823 | N–H 1.02, N–H 1.02, N–H 1.02 | N–Mn 2.02, H–Mn 2.47 | 1.59 | 0.02 | yes |
| whole | whole | −888.2717 | −865.6824 | −1.813 | N–H 1.02, N–H 1.02, N–H 1.02 | N–Mn 2.01, H–Mn 2.52 | 1.51 | 0.02 | yes |
| whole | whole | −888.2670 | −865.6824 | −1.808 | N–H 1.02, N–H 1.02, N–H 1.02 | N–Mn 2.01, H–Mn 2.53 | 1.50 | 0.02 | yes |
| whole | whole | −888.2526 | −865.6824 | −1.793 | N–H 1.02, N–H 1.02, N–H 1.02 | N–Mn 1.99, H–O 2.41 | 1.41 | 0.02 | yes |
| whole | whole | −888.2478 | −865.6824 | −1.789 | N–H 1.02, N–H 1.02, N–H 1.02 | N–Mn 1.99, H–Mn 2.45 | 1.46 | 0.02 | yes |
| whole | whole | −888.2398 | −865.6824 | −1.781 | N–H 1.02, N–H 1.02, N–H 1.02 | N–Mn 2.01, H–S 2.43 | 1.54 | 0.02 | yes |
| whole | whole | −888.2102 | −865.6824 | −1.751 | N–H 1.01, N–H 1.02, N–H 1.02 | N–Mn 2.02, H–Mn 2.49 | 1.64 | 0.01 | yes |
| whole | whole | −888.0331 | −865.6824 | −1.574 | N–H 1.01, N–H 1.02, N–H 1.02 | N–Mn 2.01, H–Mn 2.47 | 1.85 | 0.01 | yes |
| whole | whole | −886.6723 | −865.6824 | −0.213 | N–H 1.01, N–H 1.01, N–H 1.01 | H–O 2.43, N–O 3.17 | 1.92 | 0.01 | yes |

For the most strongly bound try, CO, E = −884.5108 − (−865.6824) − (−16.0395) = −2.789 eV. The whole search took 9 minutes on a machine with 60 CPU cores.

## Result

| Molecule | PET-MAD (eV) | Closest contacts (Å) |
| --- | --- | --- |
| CO | −2.79 | C–Mn 1.74, O–Mn 2.90 |
| NH₃ | −1.89 | N–Mn 2.00, H–O 2.16 |
| H₂O, split | −1.63 | H–Mn 1.52, O–Mn 1.71 |
| H₂O | −1.54 | H–O 1.76, O–Mn 2.00 |
| CO₂ | −1.35 | O–Mn 1.99, C–O 2.81 |

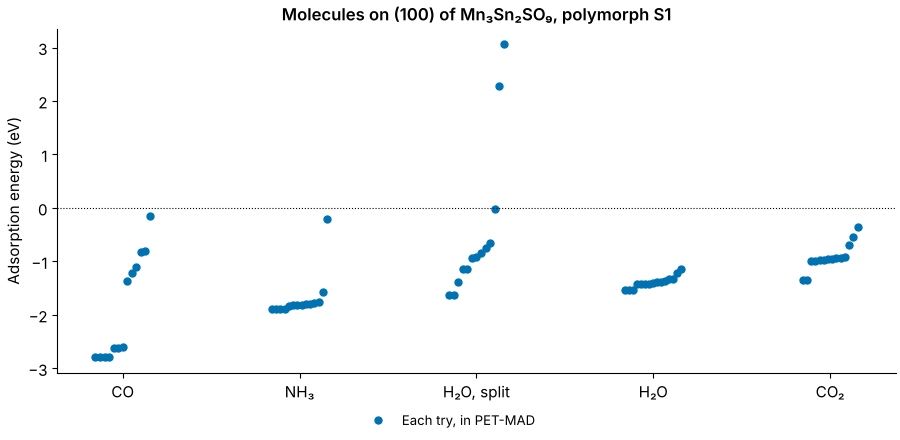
The adsorption energy at the end of each try that counts. Below zero the molecule is bound.

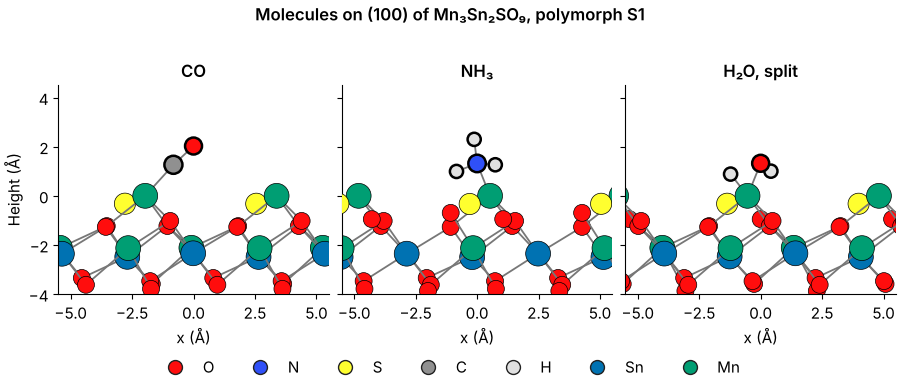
The geometries of the most strongly bound molecules in PET-MAD, seen along y, with a slice of the slab 7.2 Å deep. The molecule's atoms have heavy outlines and are drawn in front, and heights are from the face's outermost atom, which can lie outside the slice.

## Limits

These are static energies at 0 K for one molecule in each cell, with no zero-point energy or entropy. No barrier to splitting was calculated, and a search from random starts can miss the lowest site. Molecules with a spin, such as O₂, were left out, as PET-MAD has none. CO₂ was only started straight, and its lowest try stayed nearly so. Bent and bonded to the face, it might bind far more strongly. A try of CO that ended 5.2 Å from the slab still has −0.20 eV, so PET-MAD probably overbinds this molecule by about that much. No try has a value in DFT, so these have no error bar.
